# Photoelasticity: K2NaCa6Ta6Tl2CuO24, polymorph S98

The nominal charges in K2NaCa6Ta6Tl2CuO24 are K +1, Na +1, Ca +2, Ta +5, Tl +1, Cu +1 and O -2.

The modes are from r²SCAN+rVV10, and the response to a field from r²SCAN, in our DFT code.

A strain changes the refractive indices. The photoelastic tensor p is the slope of the inverse of ε∞ against the strain.

The relaxed cell was strained in each of the six ways, in both senses, with the atoms held at their fractional places. The stress in GPa, positive in tension, and the forces in eV/Å are from r²SCAN+rVV10 on a mesh of 5×4×4 k-points. ε∞ is from r²SCAN on a mesh of 4×3×3. That was only the starting mesh: at a gap of 1.57 eV our DFT code was left to choose the final one, which needn't settle ε∞ itself, and a finer start needn't end on a finer mesh. Shears are engineering strains, and tensors are listed as xx, yy, zz, yz, xz and xy. Our DFT code returned:

```
strain xx +1%
stress 3.0243 1.0113 1.0938 -0.0083 0.0604 -0.0245
ε∞ 4.627025 4.293579 4.302345 -0.013212 0.028215 -0.103869
O1 0.07847 0.04457 0.04956
O2 0.09671 -0.06899 0.01667
O3 0.09159 0.02419 -0.05747
O4 0.19362 0.16881 -0.04368
O5 -0.22117 -0.04035 0.10393
O6 -0.20043 0.10940 -0.02270
O7 0.17657 -0.02552 0.13862
O8 0.11507 -0.03878 -0.14236
O9 -0.22360 -0.08347 -0.10452
O10 -0.17730 -0.13253 0.05084
O11 -0.17721 0.09843 0.09900
O12 -0.17187 0.03161 -0.06332
O13 -0.09923 -0.03027 0.00392
O14 -0.07411 0.04459 0.03155
O15 -0.07476 0.01407 -0.03640
O16 0.10017 -0.04290 -0.01082
O17 0.06813 0.02908 -0.03033
O18 0.08517 -0.01750 0.03697
O19 0.21690 0.03361 -0.11868
O20 -0.07840 -0.03837 -0.06441
O21 -0.07753 0.06255 -0.00128
O22 0.18841 -0.09887 0.02056
O23 -0.12810 0.00457 0.06276
O24 0.22592 0.07396 0.07401
Na1 -0.00554 -0.01013 0.00798
K1 -0.00551 -0.00385 0.00200
K2 -0.00049 0.00856 0.01302
Ca1 0.00938 -0.01048 -0.00252
Ca2 -0.00912 0.00157 0.00023
Ca3 0.02375 -0.04330 -0.00260
Ca4 -0.02426 0.03621 0.01198
Ca5 0.02437 0.01774 -0.03286
Ca6 -0.03580 -0.00852 -0.02262
Cu1 0.06731 0.00453 0.01750
Ta1 -0.21192 0.01927 -0.04958
Ta2 0.18653 0.06789 0.02319
Ta3 0.25174 -0.01395 0.00085
Ta4 -0.19686 -0.03779 0.01986
Ta5 -0.21228 -0.09883 -0.00701
Ta6 0.20221 -0.03270 0.03540
Tl1 0.01486 -0.00861 -0.00248
Tl2 -0.01139 -0.00949 -0.00474

strain xx -1%
stress -3.2170 -1.0790 -1.1649 0.0101 -0.0612 0.0258
ε∞ 4.734193 4.313966 4.312965 -0.010969 0.023192 -0.112367
O1 -0.08427 -0.04805 -0.04555
O2 -0.10288 0.06764 -0.02151
O3 -0.09728 -0.01753 0.05812
O4 -0.20083 -0.18257 0.04779
O5 0.23048 0.04221 -0.11280
O6 0.20862 -0.11766 0.02716
O7 -0.18338 0.02920 -0.15268
O8 -0.12781 0.04331 0.15035
O9 0.23157 0.08835 0.11267
O10 0.18523 0.14517 -0.05563
O11 0.18493 -0.10613 -0.10901
O12 0.18309 -0.03654 0.07302
O13 0.10556 0.03475 -0.00082
O14 0.08053 -0.04347 -0.04187
O15 0.07874 -0.02475 0.03677
O16 -0.10509 0.04040 0.01634
O17 -0.07208 -0.03266 0.02718
O18 -0.09001 0.02795 -0.03740
O19 -0.22371 -0.03653 0.12725
O20 0.08367 0.04281 0.06142
O21 0.08251 -0.06254 0.00553
O22 -0.19557 0.10709 -0.02276
O23 0.13687 -0.01060 -0.06421
O24 -0.23560 -0.07873 -0.07968
Na1 0.00639 0.01127 -0.00806
K1 0.00568 0.00451 -0.00212
K2 -0.00005 -0.00858 -0.01472
Ca1 -0.00809 0.00931 0.00235
Ca2 0.00816 -0.00115 -0.00078
Ca3 -0.02736 0.04527 0.00199
Ca4 0.02734 -0.03997 -0.01213
Ca5 -0.02880 -0.01745 0.03444
Ca6 0.04029 0.01153 0.02410
Cu1 -0.06986 -0.00268 -0.01692
Ta1 0.22088 -0.02192 0.05478
Ta2 -0.19406 -0.07124 -0.01999
Ta3 -0.26380 0.01360 -0.00006
Ta4 0.20577 0.04180 -0.01902
Ta5 0.22024 0.10233 0.00422
Ta6 -0.21264 0.03431 -0.03617
Tl1 -0.01786 0.00906 0.00245
Tl2 0.01448 0.00886 0.00595

strain yy +1%
stress 1.0042 2.7103 1.0204 -0.0177 0.0029 -0.0361
ε∞ 4.660064 4.308631 4.303972 -0.014106 0.028850 -0.107852
O1 0.02872 0.05822 0.06249
O2 0.00205 -0.24792 -0.05939
O3 0.02403 0.09422 -0.05133
O4 0.11267 0.21046 -0.04193
O5 -0.06164 -0.08619 0.00724
O6 -0.11106 0.15863 -0.03756
O7 0.02894 0.01156 -0.00074
O8 0.06137 -0.05862 -0.07482
O9 -0.08034 -0.09319 -0.07100
O10 -0.09621 -0.15876 0.04990
O11 -0.08641 0.10283 0.09519
O12 -0.03128 0.01573 -0.01556
O13 -0.03446 -0.00783 -0.00231
O14 0.02548 0.08274 -0.06776
O15 -0.01623 -0.07186 -0.02432
O16 -0.00761 -0.09184 0.08703
O17 0.02194 0.01204 -0.00162
O18 0.02394 0.06145 0.02122
O19 0.06597 0.05766 -0.03337
O20 -0.03812 -0.05392 -0.05707
O21 -0.00504 0.24576 0.05086
O22 0.11354 -0.16695 0.04754
O23 -0.02389 -0.12173 0.08679
O24 0.08663 0.03824 0.08069
Na1 0.01158 0.02937 -0.00808
K1 0.00646 0.02297 0.02059
K2 -0.01024 0.00511 -0.01448
Ca1 -0.00025 0.06964 0.06397
Ca2 0.01936 -0.07146 -0.06014
Ca3 -0.01302 0.02562 0.00821
Ca4 0.00480 -0.03441 -0.00825
Ca5 -0.02995 -0.05216 0.03920
Ca6 0.04378 0.05233 -0.00971
Cu1 0.00476 0.01919 -0.00046
Ta1 0.06060 -0.01542 0.14396
Ta2 0.10791 -0.01265 -0.02706
Ta3 -0.00080 0.10849 -0.02150
Ta4 -0.03343 -0.10238 -0.05061
Ta5 -0.11898 -0.01065 0.00125
Ta6 -0.05976 0.01475 -0.11975
Tl1 0.00202 -0.02336 -0.01614
Tl2 0.00219 -0.01573 0.00881

strain yy -1%
stress -1.0864 -2.8887 -1.0728 0.0218 0.0014 0.0410
ε∞ 4.693995 4.299384 4.311560 -0.010036 0.022676 -0.108248
O1 -0.03312 -0.06014 -0.05924
O2 0.00155 0.26711 0.07266
O3 -0.02667 -0.10447 0.05864
O4 -0.12046 -0.21428 0.04629
O5 0.06401 0.09035 -0.00532
O6 0.11987 -0.16473 0.04299
O7 -0.03064 -0.01188 0.00090
O8 -0.06739 0.05674 0.07328
O9 0.08361 0.09505 0.07209
O10 0.10341 0.15726 -0.05541
O11 0.09010 -0.10095 -0.09820
O12 0.03420 -0.01634 0.01746
O13 0.03552 0.00981 0.00301
O14 -0.02611 -0.08627 0.07336
O15 0.01609 0.09184 0.02799
O16 0.01066 0.09464 -0.09440
O17 -0.02156 -0.01062 0.00279
O18 -0.02449 -0.08189 -0.02336
O19 -0.06710 -0.06033 0.03203
O20 0.04218 0.05627 0.05429
O21 0.00257 -0.26693 -0.06459
O22 -0.12181 0.17488 -0.05126
O23 0.02626 0.13275 -0.09767
O24 -0.08749 -0.03318 -0.08654
Na1 -0.01327 -0.03278 0.00904
K1 -0.00705 -0.02363 -0.02110
K2 0.01063 -0.00566 0.01334
Ca1 0.00068 -0.08003 -0.06835
Ca2 -0.02049 0.07987 0.06327
Ca3 0.01454 -0.02789 -0.00904
Ca4 -0.00614 0.03442 0.00944
Ca5 0.03259 0.05941 -0.04275
Ca6 -0.04809 -0.05798 0.01309
Cu1 -0.00242 -0.01821 0.00413
Ta1 -0.06878 0.02173 -0.15436
Ta2 -0.11243 0.01472 0.03194
Ta3 0.00467 -0.12408 0.02646
Ta4 0.02816 0.12077 0.04849
Ta5 0.12364 0.00674 -0.00488
Ta6 0.06496 -0.02246 0.13141
Tl1 -0.00302 0.02568 0.01603
Tl2 -0.00132 0.01469 -0.00800

strain zz +1%
stress 1.0847 1.0117 2.9734 0.0027 0.0834 0.0257
ε∞ 4.671961 4.301175 4.314439 -0.009667 0.023562 -0.110289
O1 0.00405 0.02366 0.20408
O2 0.03514 -0.05713 -0.02129
O3 0.03496 0.08722 -0.15924
O4 0.06201 0.05910 -0.00595
O5 -0.12994 -0.03751 0.15256
O6 -0.04135 0.03589 0.06114
O7 0.12595 -0.04798 0.21978
O8 -0.02339 -0.00027 -0.12626
O9 -0.11478 -0.07154 -0.13740
O10 -0.05211 -0.05154 0.00604
O11 -0.06969 0.05326 0.04949
O12 -0.05613 0.05517 -0.10622
O13 -0.00231 0.05371 0.13784
O14 -0.04157 0.02472 0.02800
O15 -0.00468 -0.02840 -0.02398
O16 0.04132 -0.03832 0.02480
O17 -0.01640 -0.05973 -0.16460
O18 0.01074 0.02045 0.02223
O19 0.12158 0.03237 -0.18615
O20 0.00121 -0.02013 -0.22374
O21 -0.03182 0.05187 0.02343
O22 0.05475 -0.04447 -0.04872
O23 -0.03672 -0.08148 0.15746
O24 0.09139 0.03820 0.09890
Na1 -0.00451 -0.01060 -0.00729
K1 0.00644 -0.01687 -0.02754
K2 -0.00336 0.00876 0.01878
Ca1 -0.02045 -0.07716 -0.07195
Ca2 0.00207 0.07285 0.07257
Ca3 -0.02629 0.06493 -0.02216
Ca4 0.03262 -0.04679 0.01871
Ca5 -0.01171 0.02734 0.02078
Ca6 0.00725 -0.01302 0.07027
Cu1 -0.00635 0.00899 -0.05682
Ta1 -0.14679 0.04758 -0.01165
Ta2 -0.06246 -0.10754 0.03957
Ta3 0.08907 0.04258 0.08740
Ta4 -0.01425 -0.02098 -0.06539
Ta5 0.02412 0.10624 -0.02634
Ta6 0.17308 -0.05504 -0.01129
Tl1 0.00367 0.01345 -0.02677
Tl2 -0.00432 -0.04185 0.01690

strain zz -1%
stress -1.1743 -1.0817 -3.1532 0.0002 -0.0909 -0.0306
ε∞ 4.682034 4.306426 4.301685 -0.014411 0.028043 -0.105465
O1 -0.00052 -0.02119 -0.23621
O2 -0.03968 0.05779 0.01621
O3 -0.03919 -0.09022 0.15868
O4 -0.06512 -0.05960 0.00201
O5 0.13879 0.04129 -0.16066
O6 0.04238 -0.03501 -0.07100
O7 -0.13444 0.05016 -0.22675
O8 0.02409 -0.00279 0.12120
O9 0.12143 0.07483 0.13859
O10 0.05599 0.05307 -0.00239
O11 0.07262 -0.05141 -0.04343
O12 0.05830 -0.06008 0.10650
O13 0.00128 -0.06060 -0.15665
O14 0.04654 -0.03006 -0.02796
O15 0.00320 0.02759 0.02111
O16 -0.04436 0.04262 -0.02674
O17 0.01951 0.07095 0.18982
O18 -0.00960 -0.01964 -0.02032
O19 -0.12772 -0.03619 0.19361
O20 -0.00559 0.01909 0.25784
O21 0.03530 -0.05386 -0.01900
O22 -0.05546 0.04543 0.05885
O23 0.04157 0.08474 -0.15803
O24 -0.09706 -0.03831 -0.09854
Na1 0.00382 0.01243 0.00761
K1 -0.00695 0.01752 0.02777
K2 0.00318 -0.00857 -0.01973
Ca1 0.02250 0.08100 0.07720
Ca2 -0.00199 -0.07762 -0.07999
Ca3 0.03001 -0.07362 0.02692
Ca4 -0.03678 0.05137 -0.02318
Ca5 0.01295 -0.02947 -0.02388
Ca6 -0.00867 0.01737 -0.07444
Cu1 0.01183 -0.00977 0.06597
Ta1 0.15314 -0.05100 0.01466
Ta2 0.07125 0.12074 -0.05382
Ta3 -0.09206 -0.04199 -0.09652
Ta4 0.00836 0.02057 0.07320
Ta5 -0.03211 -0.12245 0.03663
Ta6 -0.18152 0.05740 0.01298
Tl1 -0.00441 -0.01596 0.02965
Tl2 0.00522 0.04349 -0.01781

strain yz +2%
stress -0.0553 -0.0751 -0.0650 1.8289 0.0709 -0.0148
ε∞ 4.683166 4.308121 4.306446 -0.002157 0.024174 -0.105381
O1 -0.03523 0.07856 0.11743
O2 -0.03306 -0.05170 -0.10141
O3 0.03433 -0.15963 0.12705
O4 -0.07072 -0.15438 0.04905
O5 0.06900 0.00752 -0.09839
O6 0.03111 -0.05393 0.08004
O7 -0.01277 -0.01571 -0.00674
O8 0.07177 -0.07297 -0.06325
O9 -0.07165 -0.13550 -0.10369
O10 0.07850 0.15683 -0.05763
O11 -0.08215 0.11696 0.12520
O12 -0.01270 -0.05014 0.03915
O13 -0.03150 0.01387 -0.00875
O14 -0.03672 -0.09604 0.11654
O15 0.05317 -0.13964 -0.01568
O16 0.01574 0.09854 -0.13298
O17 0.00512 -0.02322 -0.04712
O18 -0.06095 0.13710 0.01439
O19 -0.05817 -0.03228 0.09136
O20 0.02871 -0.08076 -0.12604
O21 0.02542 0.02705 0.09472
O22 -0.03350 0.06037 -0.10754
O23 -0.05547 0.19309 -0.13626
O24 0.09956 0.17770 0.02731
Na1 0.01771 -0.02122 -0.01529
K1 -0.01211 0.03793 -0.03662
K2 0.00976 -0.03666 0.02332
Ca1 0.01519 0.12139 -0.16573
Ca2 0.00333 -0.13677 0.16122
Ca3 -0.01327 0.04020 0.14587
Ca4 0.02525 -0.02660 -0.08719
Ca5 -0.03580 0.07630 0.03133
Ca6 -0.04539 -0.01080 -0.04797
Cu1 0.01801 -0.01439 0.06218
Ta1 0.14362 0.11728 0.07221
Ta2 -0.15959 -0.11578 -0.05912
Ta3 0.29433 -0.10383 -0.06627
Ta4 -0.22025 0.03458 0.10747
Ta5 0.14604 0.11266 0.10127
Ta6 -0.11380 -0.07276 -0.09449
Tl1 -0.00481 0.00167 0.04360
Tl2 0.01399 -0.00486 -0.05255

strain yz -2%
stress -0.0193 0.0047 -0.0699 -1.8424 -0.0671 0.0106
ε∞ 4.670916 4.300419 4.309945 -0.022129 0.027313 -0.110400
O1 0.03185 -0.07704 -0.11711
O2 0.03382 0.06568 0.11451
O3 -0.03361 0.14310 -0.11494
O4 0.06660 0.15297 -0.05153
O5 -0.06378 -0.00457 0.09901
O6 -0.02810 0.05327 -0.08104
O7 0.01223 0.01019 0.01351
O8 -0.08157 0.07531 0.06015
O9 0.08155 0.13985 0.11446
O10 -0.07430 -0.15474 0.05918
O11 0.09046 -0.11899 -0.12855
O12 0.01570 0.04679 -0.03676
O13 0.03587 -0.01533 0.00267
O14 0.03399 0.08203 -0.10123
O15 -0.05391 0.14157 0.01568
O16 -0.01241 -0.08449 0.11404
O17 -0.00537 0.02889 0.05785
O18 0.06091 -0.13715 -0.01317
O19 0.05583 0.03252 -0.09195
O20 -0.02630 0.07975 0.12564
O21 -0.02503 -0.04151 -0.10833
O22 0.03185 -0.06158 0.10959
O23 0.05460 -0.17615 0.12197
O24 -0.10657 -0.17638 -0.04130
Na1 -0.01954 0.02502 0.02015
K1 0.01103 -0.03793 0.03771
K2 -0.00927 0.03599 -0.02425
Ca1 -0.01486 -0.11689 0.16451
Ca2 -0.00411 0.13114 -0.15713
Ca3 0.01578 -0.04650 -0.15048
Ca4 -0.02876 0.03087 0.09020
Ca5 0.03869 -0.08401 -0.03978
Ca6 0.04141 0.01105 0.04075
Cu1 -0.01315 0.01713 -0.05513
Ta1 -0.14809 -0.13636 -0.08848
Ta2 0.16114 0.12494 0.06982
Ta3 -0.29515 0.09075 0.05376
Ta4 0.21179 -0.02189 -0.09621
Ta5 -0.14568 -0.11901 -0.11374
Ta6 0.11444 0.08916 0.11470
Tl1 0.00189 -0.00244 -0.04099
Tl2 -0.01183 0.00500 0.05221

strain xz +2%
stress 0.0453 -0.0354 0.0844 0.0709 2.1751 -0.0440
ε∞ 4.682267 4.307412 4.305457 -0.012990 0.044611 -0.107432
O1 0.06012 -0.00887 0.03409
O2 0.06950 -0.06404 0.07960
O3 -0.11930 0.02665 0.12509
O4 -0.11784 -0.06098 0.06415
O5 0.23723 0.07139 -0.24422
O6 -0.02348 0.00699 -0.07823
O7 0.29298 -0.05054 0.20832
O8 -0.21550 0.07119 -0.03468
O9 -0.20671 -0.08466 -0.22160
O10 0.12160 0.06567 -0.06161
O11 0.19368 -0.08159 -0.14809
O12 -0.12501 0.05134 -0.08386
O13 0.00892 -0.02659 -0.07964
O14 0.14261 -0.02242 -0.11866
O15 -0.07657 0.02801 -0.03699
O16 -0.09443 0.00802 0.09308
O17 0.02378 0.01236 0.01419
O18 0.08487 -0.02609 0.04509
O19 -0.25625 -0.06359 0.24077
O20 -0.07610 0.00121 -0.01460
O21 -0.03438 0.05742 -0.05924
O22 0.02294 -0.01636 0.09682
O23 0.10164 -0.05282 -0.15470
O24 0.13089 0.08763 0.18664
Na1 0.00038 0.01640 0.00038
K1 0.00766 -0.00958 0.00364
K2 0.02757 0.01086 0.00348
Ca1 -0.00269 0.02523 -0.04016
Ca2 -0.00205 -0.01274 -0.00971
Ca3 -0.00678 -0.00496 -0.04661
Ca4 0.02882 0.01393 0.04747
Ca5 -0.04506 -0.02705 -0.04500
Ca6 -0.03266 -0.01925 0.01192
Cu1 -0.00864 -0.03199 -0.03199
Ta1 -0.10940 0.15587 -0.23580
Ta2 0.02244 -0.13180 -0.12761
Ta3 -0.06120 0.20949 0.21182
Ta4 0.02886 -0.08422 0.06205
Ta5 -0.02443 0.10839 0.07095
Ta6 0.03527 -0.13964 0.28290
Tl1 -0.00453 0.01843 -0.00271
Tl2 0.00126 -0.02668 -0.00677

strain xz -2%
stress -0.1980 -0.0386 -0.2642 -0.0672 -2.1916 0.0365
ε∞ 4.672427 4.300570 4.310992 -0.011218 0.006997 -0.108423
O1 -0.06251 0.00587 -0.03077
O2 -0.08329 0.06426 -0.09438
O3 0.10977 -0.02333 -0.12094
O4 0.11730 0.05949 -0.06507
O5 -0.20635 -0.06585 0.21904
O6 0.02672 -0.00877 0.08030
O7 -0.32113 0.06160 -0.24419
O8 0.21516 -0.06877 0.05825
O9 0.23065 0.09449 0.24083
O10 -0.11969 -0.06406 0.06202
O11 -0.17720 0.06918 0.13447
O12 0.14406 -0.06018 0.09951
O13 -0.00142 0.03815 0.08415
O14 -0.12862 0.02693 0.09188
O15 0.07383 -0.02887 0.03944
O16 0.08205 -0.01457 -0.07295
O17 -0.02898 -0.02202 -0.01919
O18 -0.08283 0.02605 -0.04769
O19 0.22907 0.05638 -0.21649
O20 0.07813 0.00366 0.01137
O21 0.04505 -0.05738 0.07187
O22 -0.02444 0.01968 -0.09713
O23 -0.09192 0.04829 0.15081
O24 -0.15222 -0.09344 -0.19260
Na1 0.00062 -0.01357 0.00063
K1 -0.00720 0.01246 0.00081
K2 -0.02787 -0.01219 -0.01029
Ca1 0.00581 -0.02221 0.04957
Ca2 0.00133 0.01034 -0.00024
Ca3 0.00570 0.00064 0.05078
Ca4 -0.02889 -0.01277 -0.05112
Ca5 0.04291 0.02446 0.04325
Ca6 0.03537 0.02073 -0.00951
Cu1 0.00730 0.03024 0.03779
Ta1 0.14467 -0.16579 0.25187
Ta2 -0.02247 0.13643 0.12610
Ta3 0.02684 -0.20815 -0.21458
Ta4 -0.00772 0.08915 -0.07171
Ta5 0.02484 -0.11522 -0.06725
Ta6 -0.07554 0.15142 -0.28731
Tl1 0.00426 -0.01657 0.00366
Tl2 -0.00112 0.02381 0.00497

strain xy +2%
stress -0.1247 -0.1578 0.0190 -0.0108 -0.0366 2.0685
ε∞ 4.692528 4.304661 4.308930 -0.007358 0.024545 -0.102238
O1 0.10238 0.09991 0.02612
O2 -0.10590 0.05472 -0.05002
O3 0.00350 0.04803 0.02426
O4 0.30792 0.23074 -0.03091
O5 -0.08721 -0.12567 0.07121
O6 0.25741 -0.24591 0.03043
O7 -0.03086 0.05090 -0.03335
O8 -0.12408 0.09960 0.11663
O9 -0.17068 -0.13992 -0.09116
O10 -0.25512 -0.19587 0.04329
O11 0.24502 -0.13295 -0.11324
O12 0.02023 -0.06284 -0.00285
O13 -0.07416 -0.08367 -0.04021
O14 0.03547 0.00480 -0.00452
O15 0.11575 -0.05855 0.03349
O16 -0.04008 0.00851 0.01072
O17 0.09127 0.05831 -0.00518
O18 -0.11587 0.09297 -0.03754
O19 0.07647 0.11721 -0.05876
O20 -0.09930 -0.10633 -0.01406
O21 0.10198 -0.06603 0.05089
O22 -0.24022 0.24766 -0.03374
O23 0.03781 -0.07020 -0.07416
O24 0.10303 0.12852 0.05499
Na1 -0.01710 0.01518 0.01099
K1 -0.00969 0.00011 -0.01249
K2 0.01326 -0.01107 0.00867
Ca1 -0.02217 0.00007 0.00001
Ca2 -0.01066 0.04123 0.00342
Ca3 -0.06039 -0.03186 0.00224
Ca4 0.05351 0.01382 0.00324
Ca5 0.02805 -0.03606 -0.02103
Ca6 -0.01102 0.07371 -0.02067
Cu1 0.03341 -0.02735 0.00008
Ta1 0.08751 0.09532 0.11584
Ta2 0.13103 0.19969 -0.16421
Ta3 -0.05203 -0.02579 0.29354
Ta4 -0.01796 0.06900 -0.09528
Ta5 -0.17499 -0.25793 0.11511
Ta6 -0.08768 -0.07745 -0.12656
Tl1 -0.01307 -0.00433 -0.03953
Tl2 -0.02474 0.00977 0.05429

strain xy -2%
stress -0.0239 -0.0035 -0.0934 0.0146 0.0441 -2.0624
ε∞ 4.662709 4.303441 4.306955 -0.016542 0.026999 -0.113381
O1 -0.11539 -0.11035 -0.02177
O2 0.10403 -0.05198 0.04910
O3 -0.01008 -0.03475 -0.02247
O4 -0.33788 -0.26645 0.04030
O5 0.09307 0.12648 -0.07445
O6 -0.22780 0.22300 -0.01981
O7 0.03138 -0.05186 0.03215
O8 0.10846 -0.09488 -0.11284
O9 0.18229 0.14624 0.09804
O10 0.28239 0.22832 -0.05431
O11 -0.23242 0.12425 0.09859
O12 -0.01971 0.06133 0.00408
O13 0.07876 0.08981 0.04584
O14 -0.03748 -0.00978 0.00262
O15 -0.10404 0.03264 -0.02948
O16 0.04333 -0.00592 -0.00899
O17 -0.09395 -0.06324 0.00165
O18 0.10288 -0.06639 0.03252
O19 -0.08058 -0.11906 0.06167
O20 0.11254 0.11731 0.01116
O21 -0.09857 0.06291 -0.04955
O22 0.21170 -0.22426 0.02605
O23 -0.02593 0.06013 0.06673
O24 -0.11796 -0.13663 -0.06342
Na1 0.01789 -0.01335 -0.00955
K1 0.00979 -0.00093 0.00673
K2 -0.01325 0.01266 -0.00436
Ca1 0.02355 -0.00281 -0.00948
Ca2 0.00801 -0.03657 0.00547
Ca3 0.05945 0.03272 0.00000
Ca4 -0.05190 -0.01807 -0.00643
Ca5 -0.02953 0.03430 0.01807
Ca6 0.01054 -0.07677 0.02332
Cu1 -0.03024 0.02336 0.00393
Ta1 -0.08277 -0.09542 -0.11775
Ta2 -0.16359 -0.21698 0.16526
Ta3 0.03790 0.02265 -0.28831
Ta4 0.02736 -0.05214 0.09759
Ta5 0.21242 0.27517 -0.11424
Ta6 0.07854 0.07648 0.12931
Tl1 0.01362 0.00326 0.04042
Tl2 0.02317 -0.00441 -0.05338
```

For the strain xx, ε∞ xx has the slope (4.627025 − 4.734193)/0.02 = -5.3584. The slope of the inverse is −ε∞⁻¹ (slope) ε∞⁻¹. Here and for the indices, ε∞ is the unstrained one of the permittivity's run, from a mesh of 4×3×3, whose xx, yy, zz, yz, xz and xy are 4.6711, 4.3014, 4.3052, -0.0121, 0.0256, -0.1076. With the light's pairs xx, yy, zz, yz, xz and xy as rows and the strains as columns, and averaged over the symmetry, p with the atoms held is:

```
 0.245   0.078   0.024  -0.014  -0.011  -0.035
 0.054  -0.025   0.015  -0.011  -0.009  -0.002
 0.029   0.021  -0.035   0.005   0.008  -0.003
 0.006   0.011  -0.013  -0.027   0.001  -0.012
-0.014  -0.016   0.011   0.003  -0.047   0.003
-0.014   0.000   0.013  -0.007  -0.002  -0.015
```

The strain's forces shift the atoms by the inverse of the force constants times those forces, and the Raman tensors turn the shifts into a further change of ε∞, 4π/V times their product. That adds:

```
 0.062   0.077   0.085   0.005   0.031  -0.023
 0.073   0.090   0.111   0.014  -0.003  -0.003
 0.067   0.074   0.093  -0.016   0.017   0.011
 0.005  -0.004   0.026   0.003   0.012  -0.004
 0.003   0.004  -0.001   0.017  -0.007  -0.013
 0.022  -0.024   0.051   0.016  -0.012  -0.012
```

So the whole tensor is:

```
 0.307   0.155   0.108  -0.010   0.021  -0.058
 0.128   0.065   0.126   0.003  -0.012  -0.006
 0.096   0.095   0.058  -0.011   0.025   0.008
 0.011   0.006   0.013  -0.024   0.013  -0.017
-0.011  -0.012   0.010   0.020  -0.054  -0.010
 0.008  -0.024   0.064   0.009  -0.013  -0.026
```

The strain xx was repeated from a mesh of 6×4×4, which returned these values of ε∞ for its two senses:

```
4.626893 4.293411 4.302212 -0.013167 0.028338 -0.104057
4.734262 4.313826 4.312889 -0.010976 0.023326 -0.112522
```

Its largest entry is p₁₁ = 0.307. The tests of the frequencies move the ions' part by up to 0.0001, and the Raman tensors' error by up to 0.0009. That repeat moves its column by up to 0.0005. In quadrature, and rounded up, that is ±0.002. The cutoff and the size of the strains weren't tested.

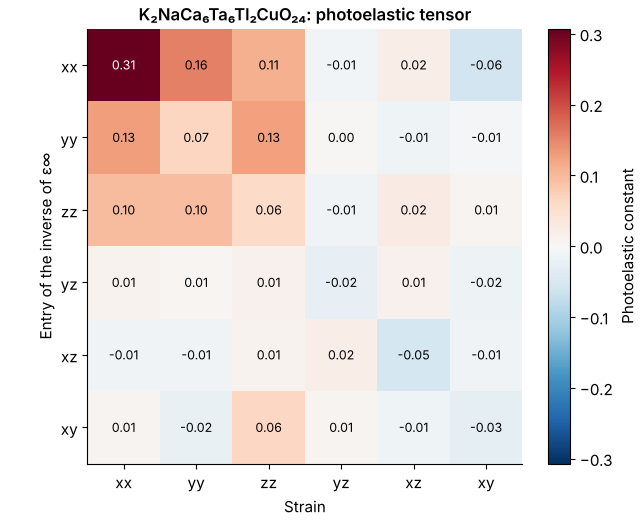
The photoelastic constants of polymorph S98 of K2NaCa6Ta6Tl2CuO24, with the atoms free: the change of each entry of the inverse of ε∞ for each strain.

The same stresses and forces give the elastic constants in GPa, with the atoms free:

```
208.6   67.1   69.5    2.4   10.2   -2.9
 67.1  177.8   73.3    1.7   -1.7   -3.5
 69.5   73.3  184.0    2.9    8.8   -1.0
  2.4    1.7    2.9   50.7    2.2   -1.0
 10.2   -1.7    8.8    2.2   58.1   -2.8
 -2.9   -3.5   -1.0   -1.0   -2.8   50.8
```

Their inverse gives the strains for a pressure of 1 GPa as -0.2738, -0.3304, -0.3133, 0.0372, 0.0822, -0.0393%. Through p, ε∞ then changes by 0.03602, 0.01775 and 0.01385 along x, y and z, and over 2n that is 0.00833, 0.00428 and 0.00334 in the index for each GPa.

Sound bends light in proportion to n⁶p²/ρv³. The density ρ is 6722 kg/m³, and the speed v of a compression along each axis, taken as √(C/ρ) with that axis's own constant, is 5571, 5143 and 5233 m/s. With the light's polarisation as rows and the sound's direction as columns, the figures in 10⁻¹⁵ s³/kg are:

```
8.27  2.68  1.24
1.11  0.37  1.31
0.64  0.79  0.28
```

That leaves out the coupling to shear waves along an axis of low symmetry.

The error bars are numerical, and rounded up. They leave out the functional's own error, which is usually the larger, and all effects of temperature.

These are this log's own runs. The modes and the unstrained crystal's tensors are from those of the earlier logs, whose wall times name their builds.

```
Our DFT code, r²SCAN+rVV10, the stress and forces of a strained cell: 42 atoms (P1 at rest), 5×4×4 k-points, 500 eV, 25 s (median of 12 runs) on one NVIDIA H100 GPU
Our DFT code, r²SCAN, ε∞ of a strained cell: 42 atoms (P1 at rest), 4×3×3 k-points, 500 eV, 5.9 min (median of 12 runs) on one NVIDIA H100 GPU; the unmoved cell's ε∞ took 15 s, but in a newer build
Our DFT code, r²SCAN, ε∞ of a strained cell, from a finer mesh: 42 atoms (P1 at rest), 6×4×4 k-points, 500 eV, 6.1 min (median of 2 runs) on one NVIDIA H100 GPU
```
